# Bound pairs of defects: Yb5Tl3F24, polymorph F1

The nominal charges in Yb5Tl3F24 are Yb +3, Tl +3 and F -1.

Defects of opposite charge attract, and two antisites that undo each other can sit side by side. So the cheapest neutral exchanges or pairs of vacancies were put in one cell and relaxed, the first on its chosen site and the second on the nearest site of its kind. A vacancy near its own interstitial wasn't tried. Such a pair may heal, but where it doesn't it can be much cheaper than the two apart. Such a cell is neutral, but its dipole still meets its images. That is taken away as for two point charges, of the size that the two have when apart, in the static permittivity, and half of it joins the error bar, taken at their nominal charges if those are larger.

The supercell of 128 atoms, the settings of VASP's r²SCAN+rVV10+U, the formation energy and the crystal's chemical potentials are those of the native point defects. There the perfect cell's energy was −2036.5946 eV, and the band edges gave E_v = −0.710 eV and a gap of 3.56 eV.

The charge corrections rest on a permittivity of 17 that was only roughly fitted to the supercells' potentials, whose error adds 0.054 q² eV to each error bar in quadrature.

## The Tl-on-Yb antisite with the Yb-on-Tl antisite

The two sites are 3.80 Å apart in the perfect crystal. VASP printed this energy after each step of the relaxation, in eV, and then these last iterations.

```
   1 F= -.20363796E+04 E0= -.20363796E+04  d E =-.238250E-37  mag=    -4.0000
   1 F= -.20365512E+04 E0= -.20365512E+04  d E =-.203655E+04  mag=    -4.0000
   2 F= -.20365893E+04 E0= -.20365893E+04  d E =-.203659E+04  mag=    -4.0000
   3 F= -.20365868E+04 E0= -.20365868E+04  d E =-.203659E+04  mag=    -4.0000
   4 F= -.20362483E+04 E0= -.20362483E+04  d E =-.203625E+04  mag=    -4.0000
   5 F= -.20365645E+04 E0= -.20365645E+04  d E =-.203656E+04  mag=    -4.0000
   6 F= -.20365910E+04 E0= -.20365910E+04  d E =-.203659E+04  mag=    -4.0000
   7 F= -.20365972E+04 E0= -.20365972E+04  d E =-.203660E+04  mag=    -4.0000
   8 F= -.20366007E+04 E0= -.20366007E+04  d E =-.203660E+04  mag=    -4.0000
   9 F= -.20363602E+04 E0= -.20363602E+04  d E =-.203636E+04  mag=    -4.0000
  10 F= -.20365903E+04 E0= -.20365903E+04  d E =-.203659E+04  mag=    -4.0000
  11 F= -.20365867E+04 E0= -.20365867E+04  d E =-.203659E+04  mag=    -4.0000
  12 F= -.20364358E+04 E0= -.20364358E+04  d E =-.203644E+04  mag=    -4.0000
  13 F= -.20365827E+04 E0= -.20365827E+04  d E =-.203658E+04  mag=    -4.0000
  14 F= -.20365806E+04 E0= -.20365806E+04  d E =-.203658E+04  mag=    -4.0000
   1 F= -.20365825E+04 E0= -.20365825E+04  d E =-.173469E-29  mag=    -4.0000
   1 F= -.20366030E+04 E0= -.20366030E+04  d E =-.409703E-35  mag=    -4.0000

       N       E                     dE             d eps       ncg     rms          rms(c)
DAV:   1    -0.203660282247E+04   -0.20366E+04   -0.14970E-03  1530   0.329E-01    0.299E-01
DAV:   2    -0.203660291589E+04   -0.93416E-04   -0.94359E-04  1530   0.142E-01    0.343E-01
DAV:   3    -0.203660295987E+04   -0.43985E-04   -0.44486E-04  1440   0.873E-02
   1 F= -.20366030E+04 E0= -.20366030E+04  d E =-.409703E-35  mag=    -4.0000

  free  energy   TOTEN  =     -2036.60295987 eV
  energy  without entropy=    -2036.60295987  energy(sigma->0) =    -2036.60295987
```

With the other k-point the same atoms gave this.

```
   1 F= -.20365456E+04 E0= -.20365456E+04  d E =-.967773E-27  mag=     0.0000
```

Among the native defects, the two relaxed states gave these values.

| State | E_defect − E_perfect (eV) | Far atoms' constant (V) | E_corr (eV) | E_f against the pure elements, at E_F = 0 (eV) |
|---|---|---|---|---|
| Tl-on-Yb antisite at 0 | −9.262 | 0.000 | 0.000 | 9.50 |
| Yb-on-Tl antisite at 0 | 9.284 | 0.000 | 0.000 | −9.48 |

The pair's cell lies −2036.6030 − (−2036.5946) = −0.008 eV from the perfect one, and its largest force ended at 0.110 eV/Å. The relaxation and the second sampling of k took 187 min of wall time on 60 CPU cores. Far apart the two are cheapest at charges 0 and 0, where they cost (−9.262) + (0.000) + (9.284) + (0.000) = 0.022 eV, counting each one's difference and its correction. Their binding energy is 0.022 − (−0.008) = 0.03 ± 0.13 eV, where a positive value means that they attract. The error bar covers the k-points, the corrections and the three relaxations, and leaves out strain between images and the functional. An exchange adds and removes nothing, so the pair costs −0.01 eV under any conditions.

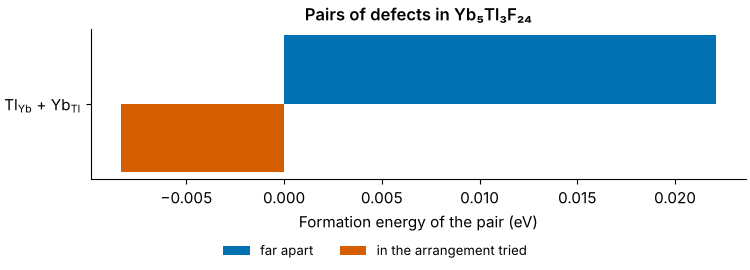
Each neutral pair's formation energy with its two defects far apart, and with the second on the nearest site of its kind to the first one's chosen site, which needn't be the closest pair in the crystal. The difference is their binding energy. A subscript is the site.

One arrangement of each pair was tried: the first defect on its chosen site, and the second on the nearest to that, which needn't be its own best. Another may bind more strongly.
